# Photoelasticity: Y2Si3Se3F30, polymorph F2

The nominal charges in Y2Si3Se3F30 are Y +3, Si +4, Se +4 and F -1.

The state of this polymorph that was run is F2-1.

The modes are from r²SCAN+rVV10, and the response to a field from r²SCAN, in our DFT code.

A strain changes the refractive indices. The photoelastic tensor p is the slope of the inverse of ε∞ against the strain.

The relaxed cell was strained in each of the six ways, in both senses, with the atoms held at their fractional places. The stress in GPa, positive in tension, and the forces in eV/Å are from r²SCAN+rVV10 on a mesh of 5×4×3 k-points. ε∞ is from r²SCAN on a mesh of 3×3×2. Shears are engineering strains, and tensors are listed as xx, yy, zz, yz, xz and xy. Our DFT code returned:

```
strain xx +1%
stress 1.9627 0.5961 0.6261 0.0570 0.0753 -0.0722
ε∞ 2.017107 2.082098 2.064491 -0.011697 -0.023902 -0.006658
F1 -0.00855 -0.04157 -0.02133
F2 0.27820 0.00703 0.06213
F3 -0.11695 0.07978 0.07356
F4 -0.00341 0.00936 0.07252
F5 -0.04082 -0.00286 0.10032
F6 0.23794 -0.03668 0.01855
F7 0.36926 -0.12232 -0.06359
F8 -0.28329 -0.00012 -0.06620
F9 0.43689 -0.07857 0.05683
F10 0.03245 0.03799 0.02648
F11 -0.06482 -0.00026 0.04920
F12 0.28891 0.21183 -0.00557
F13 0.00546 0.01316 -0.02199
F14 0.01777 0.03204 -0.00809
F15 -0.24660 0.05303 -0.18639
F16 0.02212 0.02391 -0.02521
F17 0.33242 0.10501 0.06006
F18 0.08584 -0.03662 -0.05374
F19 0.01410 -0.03035 0.03174
F20 -0.01266 -0.02291 -0.03087
F21 -0.24070 0.03545 -0.01823
F22 -0.00647 0.02390 -0.00452
F23 -0.02667 -0.02471 0.01362
F24 0.00249 -0.03226 0.01222
F25 -0.03652 0.01390 0.03499
F26 -0.00443 -0.01547 -0.07473
F27 0.05700 0.01693 0.01572
F28 -0.02661 -0.03035 0.04131
F29 0.05263 -0.00924 -0.05504
F30 0.04203 -0.08252 -0.00514
Si1 0.00799 -0.03658 -0.09379
Si2 0.00524 0.04499 0.09811
Si3 -0.04377 -0.15743 0.09011
Se1 -0.39254 0.07303 0.03506
Se2 -0.29228 -0.09273 -0.10878
Se3 -0.44219 0.05383 -0.01387
Y1 -0.05961 0.03815 -0.08833
Y2 0.06003 -0.01974 0.05289

strain xx -1%
stress -2.1164 -0.6434 -0.6597 -0.0666 -0.0927 0.0853
ε∞ 2.016504 2.092491 2.073064 -0.011987 -0.024605 -0.005790
F1 0.00998 0.04520 0.02311
F2 -0.30875 -0.00606 -0.06666
F3 0.12257 -0.08368 -0.07518
F4 -0.00267 -0.00926 -0.07218
F5 0.04175 -0.00240 -0.09527
F6 -0.26084 0.04044 -0.02105
F7 -0.39551 0.13633 0.06908
F8 0.31434 -0.00196 0.07018
F9 -0.47585 0.08892 -0.06376
F10 -0.03179 -0.03789 -0.02683
F11 0.06692 -0.00036 -0.05017
F12 -0.29904 -0.22370 0.00481
F13 -0.00550 -0.01263 0.02003
F14 -0.01773 -0.03105 0.00685
F15 0.25827 -0.05505 0.19247
F16 -0.02206 -0.02361 0.02447
F17 -0.35734 -0.11472 -0.06673
F18 -0.09058 0.04180 0.05381
F19 -0.01672 0.03016 -0.03302
F20 0.01275 0.02248 0.03076
F21 0.26525 -0.03957 0.02003
F22 0.00739 -0.02563 0.00523
F23 0.02799 0.02503 -0.01170
F24 -0.00327 0.03110 -0.01289
F25 0.04063 -0.01983 -0.03735
F26 0.01066 0.01421 0.07308
F27 -0.05830 -0.01729 -0.01320
F28 0.02798 0.03238 -0.04392
F29 -0.05357 0.00883 0.05699
F30 -0.03993 0.07853 0.00770
Si1 -0.01404 0.03841 0.09499
Si2 -0.00254 -0.04245 -0.09699
Si3 0.03982 0.17732 -0.10252
Se1 0.41921 -0.09000 -0.03896
Se2 0.31197 0.10475 0.11529
Se3 0.47965 -0.06088 0.02237
Y1 0.05915 -0.03965 0.09407
Y2 -0.06025 0.02175 -0.05689

strain yy +1%
stress 0.5988 2.1207 0.6562 -0.0246 -0.0277 0.0001
ε∞ 2.012409 2.090020 2.066699 -0.012020 -0.024733 -0.005930
F1 0.01333 -0.11549 0.00385
F2 0.02588 0.00753 0.02463
F3 -0.08983 0.17511 0.10457
F4 -0.00183 0.00466 0.04615
F5 -0.00670 0.01396 0.01453
F6 0.02565 -0.04230 -0.00017
F7 0.09199 -0.10405 -0.00090
F8 -0.02584 -0.00476 -0.02122
F9 0.06964 -0.04975 -0.00246
F10 0.07518 0.19631 0.11723
F11 -0.01981 0.00616 0.04866
F12 0.19105 0.24002 -0.01058
F13 0.00816 0.09178 0.00015
F14 0.02845 0.20006 -0.02941
F15 -0.02790 0.02970 -0.02163
F16 0.03752 0.22356 -0.13161
F17 0.08423 0.10598 0.03114
F18 0.03907 -0.00439 -0.05196
F19 0.00845 -0.16852 0.11140
F20 -0.01365 -0.23021 -0.14837
F21 -0.02482 0.04673 0.00781
F22 -0.00982 0.20876 -0.00733
F23 -0.03093 -0.20515 0.00877
F24 0.00162 -0.19888 0.03214
F25 0.00316 0.01874 -0.00117
F26 0.00148 -0.01680 -0.04126
F27 0.02061 0.06788 -0.03055
F28 -0.03172 -0.18778 0.12233
F29 0.01722 -0.06224 -0.05728
F30 0.15230 -0.45889 -0.05732
Si1 -0.01119 0.08332 0.01135
Si2 0.00046 -0.05544 -0.01918
Si3 -0.30345 0.19252 0.07320
Se1 -0.15223 0.02645 -0.14242
Se2 -0.03098 -0.02768 -0.19967
Se3 -0.10492 -0.02359 0.20977
Y1 -0.02054 0.02900 0.00553
Y2 0.01071 -0.01232 0.00127

strain yy -1%
stress -0.6407 -2.2806 -0.6954 0.0254 0.0286 0.0001
ε∞ 2.021142 2.084725 2.070961 -0.011691 -0.023788 -0.006505
F1 -0.01657 0.12176 -0.00111
F2 -0.02754 -0.00893 -0.02478
F3 0.09516 -0.18335 -0.10777
F4 0.00232 -0.00597 -0.04579
F5 0.00910 -0.01891 -0.00865
F6 -0.02562 0.04371 0.00049
F7 -0.09141 0.10706 0.00029
F8 0.02812 0.00464 0.02093
F9 -0.06905 0.05109 0.00280
F10 -0.08000 -0.20448 -0.12353
F11 0.01963 -0.00582 -0.04802
F12 -0.19931 -0.24730 0.00998
F13 -0.00942 -0.09746 -0.00683
F14 -0.03192 -0.21360 0.03102
F15 0.03091 -0.02934 0.01688
F16 -0.03983 -0.23440 0.13821
F17 -0.08684 -0.10814 -0.03201
F18 -0.03950 0.00381 0.05387
F19 -0.01124 0.17513 -0.11851
F20 0.01490 0.24112 0.15553
F21 0.02568 -0.04895 -0.00952
F22 0.01058 -0.23256 0.01205
F23 0.03542 0.22156 -0.00760
F24 -0.00259 0.21909 -0.03758
F25 -0.00210 -0.02099 -0.00226
F26 -0.00260 0.01689 0.04023
F27 -0.02204 -0.07276 0.03779
F28 0.03510 0.19782 -0.12995
F29 -0.01595 0.06502 0.05735
F30 -0.16680 0.49029 0.06610
Si1 0.00811 -0.08663 -0.01265
Si2 0.00027 0.06227 0.02296
Si3 0.32051 -0.21351 -0.08243
Se1 0.15594 -0.03156 0.15110
Se2 0.03188 0.02963 0.20704
Se3 0.10677 0.02693 -0.21771
Y1 0.02035 -0.02173 -0.00417
Y2 -0.01042 0.00858 -0.00375

strain zz +1%
stress 0.6226 0.6490 2.0269 -0.0257 -0.0795 -0.0062
ε∞ 2.013029 2.084320 2.070377 -0.011452 -0.024773 -0.005757
F1 0.01072 -0.04291 -0.00950
F2 0.07645 -0.00352 0.11703
F3 -0.05670 0.08515 0.12144
F4 0.01193 0.00673 0.27829
F5 -0.16129 0.00698 0.41603
F6 0.04412 -0.01242 0.01925
F7 0.04330 -0.01207 -0.01754
F8 -0.07126 0.00388 -0.12489
F9 0.03526 -0.00437 0.01289
F10 0.05859 0.11434 0.22236
F11 -0.05508 -0.00320 0.32503
F12 0.01970 0.00543 -0.01762
F13 0.01296 0.06646 -0.04154
F14 0.01329 0.03463 -0.01852
F15 -0.19128 0.05487 -0.25449
F16 0.03050 0.12284 -0.23847
F17 0.04707 0.03067 0.08092
F18 0.03650 0.01504 -0.11350
F19 -0.01579 -0.12586 0.26241
F20 -0.01539 -0.12184 -0.19794
F21 -0.04091 0.01536 -0.01827
F22 -0.00621 0.04884 -0.03328
F23 -0.01467 -0.03407 0.00933
F24 0.00656 -0.04315 0.04567
F25 -0.02624 -0.00890 0.07730
F26 -0.00538 -0.01835 -0.29524
F27 0.01736 0.04283 -0.02269
F28 -0.03154 -0.12169 0.19709
F29 0.04400 -0.04541 -0.33121
F30 0.01926 -0.02014 -0.01600
Si1 0.00038 -0.03905 0.10131
Si2 -0.01171 -0.01582 -0.10296
Si3 0.33259 -0.03856 -0.15230
Se1 -0.08077 -0.00780 -0.28180
Se2 -0.02300 0.04834 -0.33926
Se3 -0.07549 -0.04029 0.29233
Y1 -0.00079 0.06556 0.04778
Y2 0.02294 -0.00854 0.00062

strain zz -1%
stress -0.6634 -0.7028 -2.1712 0.0240 0.0932 0.0067
ε∞ 2.020530 2.090269 2.067298 -0.012214 -0.023745 -0.006666
F1 -0.01094 0.04470 0.00971
F2 -0.07756 0.00166 -0.12332
F3 0.05869 -0.08978 -0.12276
F4 -0.00654 -0.01049 -0.30154
F5 0.18033 -0.01246 -0.44298
F6 -0.04435 0.01278 -0.01920
F7 -0.04126 0.01196 0.01758
F8 0.07249 -0.00294 0.13178
F9 -0.03379 0.00437 -0.01289
F10 -0.06219 -0.12111 -0.23237
F11 0.06087 0.00030 -0.35468
F12 -0.01829 -0.00406 0.01673
F13 -0.01160 -0.06797 0.05005
F14 -0.01338 -0.03375 0.01889
F15 0.20407 -0.05735 0.25895
F16 -0.03203 -0.13055 0.24921
F17 -0.04871 -0.03021 -0.08443
F18 -0.03564 -0.01882 0.11707
F19 0.01549 0.13626 -0.27709
F20 0.01565 0.12837 0.20445
F21 0.04188 -0.01564 0.01680
F22 0.00614 -0.05178 0.03362
F23 0.01519 0.03492 -0.00785
F24 -0.00657 0.04303 -0.04774
F25 0.02507 0.00994 -0.07995
F26 -0.00112 0.02165 0.31860
F27 -0.02130 -0.04598 0.02447
F28 0.03412 0.13134 -0.20571
F29 -0.04895 0.04772 0.36274
F30 -0.01920 0.01611 0.01777
Si1 -0.00275 0.04193 -0.10983
Si2 0.01254 0.02084 0.11369
Si3 -0.36602 0.04694 0.17373
Se1 0.08219 0.00490 0.29540
Se2 0.02589 -0.05156 0.34892
Se3 0.07600 0.04558 -0.30023
Y1 -0.00015 -0.07203 -0.05297
Y2 -0.02423 0.01118 -0.00462

strain yz +2%
stress 0.1104 -0.0941 -0.0955 1.4368 0.0346 -0.0334
ε∞ 2.016311 2.087904 2.069722 -0.003328 -0.023694 -0.007328
F1 0.03849 -0.01639 -0.07270
F2 -0.01632 0.06036 0.00672
F3 -0.11410 0.20621 0.19745
F4 0.01454 0.13915 0.01057
F5 0.02408 0.05360 0.00428
F6 -0.00253 0.01608 -0.03064
F7 0.02487 -0.00960 -0.04974
F8 -0.00697 -0.05158 0.00983
F9 -0.01855 -0.00482 -0.02500
F10 0.09197 0.24085 0.24684
F11 -0.01506 0.12043 0.05305
F12 -0.02414 -0.01926 0.03804
F13 0.00271 0.04983 0.06424
F14 -0.01192 -0.07775 0.13167
F15 0.10772 -0.07400 0.11532
F16 -0.06856 -0.33452 0.32623
F17 0.07569 0.09372 0.09836
F18 -0.00236 -0.06355 0.02873
F19 -0.00467 0.30798 -0.29729
F20 -0.01793 -0.29302 -0.29180
F21 0.02098 -0.00027 0.05032
F22 -0.00468 -0.00971 0.13228
F23 -0.00457 0.02152 -0.11534
F24 0.01733 0.07703 -0.12248
F25 -0.01457 0.02136 -0.01153
F26 -0.02078 -0.12887 -0.03427
F27 -0.04613 -0.08243 0.07412
F28 0.04171 0.26578 -0.30185
F29 0.00444 -0.15264 -0.03136
F30 0.05151 -0.13055 -0.08355
Si1 0.02522 -0.03893 -0.07334
Si2 0.01361 0.00905 -0.11437
Si3 -0.13799 0.16858 -0.05980
Se1 -0.11791 -0.30664 0.03015
Se2 0.01989 -0.52751 0.03293
Se3 0.06864 0.50014 -0.08683
Y1 0.05840 -0.08478 0.12484
Y2 -0.05204 0.05515 0.02594

strain yz -2%
stress -0.1363 0.0055 0.0053 -1.4266 -0.0274 0.0290
ε∞ 2.017446 2.086998 2.068136 -0.020354 -0.024823 -0.005079
F1 -0.03996 0.02573 0.07508
F2 0.01695 -0.05878 -0.00662
F3 0.12555 -0.22194 -0.20878
F4 -0.00941 -0.14035 -0.01769
F5 -0.01993 -0.06101 0.00347
F6 0.00588 -0.01424 0.03468
F7 -0.02421 0.01393 0.04885
F8 0.00559 0.04973 -0.00902
F9 0.01758 0.00701 0.02451
F10 -0.10450 -0.26502 -0.27279
F11 0.01877 -0.11624 -0.05853
F12 0.02623 0.02260 -0.03844
F13 -0.00731 -0.06210 -0.07127
F14 0.01206 0.07237 -0.13041
F15 -0.10292 0.07532 -0.11853
F16 0.06169 0.30451 -0.29307
F17 -0.07968 -0.09872 -0.09960
F18 0.00561 0.05683 -0.02011
F19 0.00298 -0.28187 0.26359
F20 0.02039 0.32206 0.32342
F21 -0.02334 -0.00297 -0.05578
F22 0.00589 0.00216 -0.13254
F23 0.00525 -0.01434 0.11783
F24 -0.01800 -0.07164 0.12110
F25 0.01008 -0.01968 0.00135
F26 0.01500 0.13064 0.04126
F27 0.03865 0.07058 -0.06649
F28 -0.03501 -0.23937 0.27221
F29 -0.00569 0.15595 0.03625
F30 -0.05442 0.12806 0.08423
Si1 -0.02869 0.03975 0.06784
Si2 -0.01117 -0.00834 0.12281
Si3 0.12897 -0.16364 0.05651
Se1 0.12783 0.30339 0.01284
Se2 -0.02156 0.51854 0.00528
Se3 -0.05957 -0.49142 0.03290
Y1 -0.05074 0.07086 -0.10741
Y2 0.04514 -0.03838 -0.03890

strain xz +2%
stress 0.1337 -0.0725 -0.2042 0.0278 1.2882 0.1624
ε∞ 2.016320 2.085628 2.068439 -0.011324 -0.019802 -0.004845
F1 -0.06022 0.05956 0.04160
F2 0.08897 -0.00458 0.17956
F3 0.14507 -0.14665 -0.14401
F4 0.17365 -0.00146 -0.03002
F5 0.22006 0.01355 -0.39465
F6 0.05700 -0.02332 0.12131
F7 -0.11673 0.02653 0.13061
F8 -0.09827 0.00521 -0.16312
F9 0.11596 0.00184 0.12927
F10 0.08843 0.09061 0.12243
F11 0.13721 -0.01197 -0.12431
F12 -0.01650 -0.03037 0.06875
F13 -0.00674 -0.01011 -0.00934
F14 -0.02388 -0.01265 0.00967
F15 -0.40517 0.09792 -0.40612
F16 -0.06336 -0.03665 0.05980
F17 0.13666 0.07461 0.14100
F18 -0.07263 0.00997 0.05313
F19 0.07667 0.00297 -0.04692
F20 -0.07277 -0.04858 -0.05223
F21 -0.06230 0.02708 -0.11762
F22 -0.01929 -0.00847 -0.01373
F23 0.02389 -0.00546 -0.01999
F24 0.03442 0.02846 -0.00014
F25 0.06577 -0.01026 -0.06628
F26 -0.16905 -0.00090 0.04366
F27 0.01284 0.02849 -0.01219
F28 0.09162 0.07455 -0.10017
F29 -0.14782 0.02979 0.10898
F30 -0.02499 0.05344 0.05486
Si1 -0.18529 0.02822 -0.04362
Si2 0.20461 -0.01039 0.02962
Si3 0.20229 -0.11646 0.70775
Se1 -0.01230 -0.21442 -0.15779
Se2 -0.23387 0.01775 -0.04226
Se3 -0.02517 0.04663 -0.15019
Y1 -0.11536 -0.00132 0.01845
Y2 0.05654 -0.02316 0.07425

strain xz -2%
stress -0.2013 0.0400 0.1402 -0.0337 -1.2908 -0.1526
ε∞ 2.017505 2.089213 2.069529 -0.012393 -0.028678 -0.007657
F1 0.06019 -0.05215 -0.04213
F2 -0.09828 0.00435 -0.18799
F3 -0.14090 0.13460 0.13993
F4 -0.16927 -0.00078 0.01954
F5 -0.20835 -0.01929 0.37337
F6 -0.06264 0.02882 -0.11928
F7 0.11045 -0.02682 -0.12728
F8 0.10690 -0.00492 0.17156
F9 -0.11952 -0.00229 -0.13162
F10 -0.09013 -0.09765 -0.12758
F11 -0.13471 0.01091 0.11398
F12 0.01645 0.03199 -0.06846
F13 0.00693 0.00892 0.00804
F14 0.02516 0.01655 -0.01063
F15 0.44667 -0.11009 0.43511
F16 0.06502 0.03442 -0.05945
F17 -0.14752 -0.07985 -0.14106
F18 0.07330 -0.01039 -0.05021
F19 -0.07955 -0.00366 0.04222
F20 0.07551 0.04860 0.05229
F21 0.06870 -0.03266 0.11424
F22 0.02159 0.00964 0.01666
F23 -0.02322 0.00372 0.02204
F24 -0.03661 -0.03195 -0.00253
F25 -0.06673 0.00676 0.05987
F26 0.16208 0.00323 -0.03241
F27 -0.01381 -0.03019 0.01213
F28 -0.08695 -0.06945 0.09254
F29 0.14795 -0.02977 -0.09691
F30 0.02530 -0.05634 -0.05203
Si1 0.18357 -0.02726 0.04340
Si2 -0.20424 0.01111 -0.02729
Si3 -0.25504 0.13271 -0.71589
Se1 0.01453 0.21599 0.16781
Se2 0.24954 -0.00153 0.04080
Se3 0.02184 -0.04148 0.15121
Y1 0.12531 0.00592 -0.00694
Y2 -0.06951 0.02028 -0.07705

strain xy +2%
stress -0.1965 -0.0420 -0.0235 -0.0349 0.1560 1.3754
ε∞ 2.015583 2.087885 2.068016 -0.011929 -0.022907 -0.001274
F1 -0.05540 0.05520 0.00256
F2 -0.00992 0.09962 -0.02124
F3 0.16880 -0.20683 -0.16498
F4 0.01801 -0.00792 -0.00906
F5 -0.01261 -0.02199 0.03531
F6 -0.05646 0.10690 -0.01459
F7 -0.29488 0.23257 0.02470
F8 0.02088 -0.11335 0.01056
F9 -0.18766 0.17433 -0.00214
F10 0.09634 0.13745 0.07743
F11 -0.00245 -0.07922 -0.03743
F12 0.44438 0.40784 -0.02776
F13 0.05397 0.00631 -0.03060
F14 0.11092 0.02846 -0.00648
F15 0.12159 -0.09285 0.10663
F16 0.06332 0.07571 -0.03648
F17 0.23248 0.19744 0.07640
F18 -0.08710 0.05988 0.04380
F19 -0.06328 0.02510 0.01221
F20 -0.05303 -0.05628 -0.05138
F21 0.05333 -0.10833 0.01894
F22 0.10311 0.01473 -0.00188
F23 -0.10757 -0.04278 -0.00392
F24 -0.11492 -0.02463 0.02441
F25 0.01178 -0.01389 -0.00054
F26 -0.02486 0.00996 0.00809
F27 0.07529 0.03346 0.01066
F28 -0.06287 -0.09397 0.07474
F29 -0.02633 0.03283 0.03998
F30 -0.21152 0.37474 0.06024
Si1 -0.08235 -0.05839 0.01352
Si2 0.10539 0.06112 -0.01662
Si3 -0.30267 -0.64670 -0.15000
Se1 0.17244 -0.28894 -0.15573
Se2 -0.20119 -0.05365 0.03989
Se3 0.10103 -0.18873 0.06126
Y1 0.09482 -0.09941 0.05594
Y2 -0.09082 0.06418 -0.06641

strain xy -2%
stress 0.1173 -0.0415 0.0026 0.0274 -0.1592 -1.3771
ε∞ 2.018153 2.086936 2.069759 -0.011696 -0.025600 -0.011177
F1 0.04836 -0.04764 0.00214
F2 0.00381 -0.10318 0.01844
F3 -0.16138 0.19160 0.15288
F4 -0.02138 0.00832 0.01256
F5 0.01242 0.01548 -0.03030
F6 0.05345 -0.10403 0.01511
F7 0.27244 -0.22096 -0.02012
F8 -0.01387 0.11497 -0.00779
F9 0.17836 -0.17261 0.00030
F10 -0.09619 -0.14468 -0.08246
F11 0.00257 0.08151 0.03977
F12 -0.48521 -0.44381 0.03021
F13 -0.05102 -0.00875 0.02752
F14 -0.11199 -0.03267 0.00648
F15 -0.11577 0.09192 -0.10830
F16 -0.05932 -0.07609 0.03709
F17 -0.25525 -0.20798 -0.08196
F18 0.07595 -0.05257 -0.04178
F19 0.06290 -0.02165 -0.01435
F20 0.05257 0.05536 0.05166
F21 -0.04903 0.10575 -0.02071
F22 -0.10002 -0.01814 0.00691
F23 0.10841 0.04919 0.00525
F24 0.11256 0.02504 -0.03058
F25 -0.00439 0.00780 -0.00454
F26 0.02657 -0.01192 -0.01305
F27 -0.07531 -0.03616 -0.00364
F28 0.06259 0.09871 -0.07801
F29 0.02991 -0.03476 -0.04099
F30 0.20585 -0.35510 -0.05395
Si1 0.07791 0.06143 -0.01759
Si2 -0.10467 -0.05973 0.02425
Si3 0.34068 0.66474 0.13784
Se1 -0.14715 0.28280 0.15409
Se2 0.22185 0.06782 -0.02501
Se3 -0.09850 0.19663 -0.05670
Y1 -0.07842 0.07386 -0.05430
Y2 0.07973 -0.04051 0.06358
```

For the strain xx, ε∞ xx has the slope (2.017107 − 2.016504)/0.02 = 0.0302. The slope of the inverse is −ε∞⁻¹ (slope) ε∞⁻¹. Here and for the indices, ε∞ is the unstrained one of the permittivity's run, from a mesh of 3×3×2, whose xx, yy, zz, yz, xz and xy are 2.0167, 2.0872, 2.0687, -0.0118, -0.0243, -0.0062. With the light's pairs xx, yy, zz, yz, xz and xy as rows and the strains as columns, and averaged over the symmetry, p with the atoms held is:

```
-0.008   0.108   0.092   0.007   0.006   0.015
 0.119  -0.061   0.068  -0.006   0.020  -0.006
 0.100   0.050  -0.036  -0.011   0.005   0.010
-0.002   0.004  -0.009  -0.099  -0.006   0.001
-0.007   0.013   0.013  -0.007  -0.053  -0.016
 0.011  -0.007  -0.010   0.012  -0.017  -0.059
```

The strain's forces shift the atoms by the inverse of the force constants times those forces, and the Raman tensors turn the shifts into a further change of ε∞, 4π/V times their product. That adds:

```
 0.270   0.120   0.105   0.001  -0.015  -0.014
 0.182   0.262   0.219   0.018  -0.022   0.004
 0.192   0.227   0.383  -0.006   0.016   0.018
 0.020   0.001   0.011   0.110   0.002  -0.008
-0.008  -0.018  -0.010   0.009   0.042   0.017
 0.025   0.016   0.020  -0.007   0.009   0.049
```

So the whole tensor is:

```
 0.262   0.227   0.198   0.008  -0.009   0.001
 0.301   0.201   0.287   0.012  -0.001  -0.002
 0.292   0.277   0.347  -0.016   0.021   0.028
 0.018   0.005   0.003   0.012  -0.005  -0.007
-0.015  -0.005   0.003   0.002  -0.011   0.001
 0.036   0.010   0.010   0.005  -0.008  -0.010
```

The strain xx was repeated from a mesh of 5×4×3, which returned these values of ε∞ for its two senses:

```
2.017321 2.082211 2.064543 -0.011660 -0.023877 -0.006557
2.016734 2.092605 2.073115 -0.011950 -0.024582 -0.005686
```

Its largest entry is p₃₃ = 0.347. The tests of the frequencies move the ions' part by up to 0.0007, and the Raman tensors' error by up to 0.0839. That repeat moves its column by up to 0.0002. In quadrature, and rounded up, that is ±0.084. The cutoff and the size of the strains weren't tested.

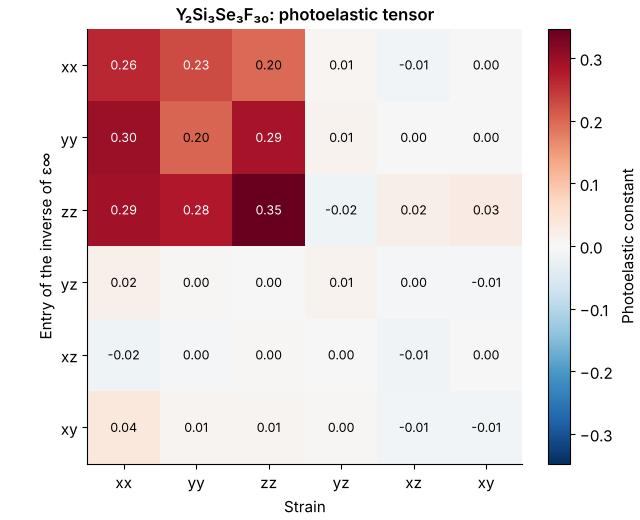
The photoelastic constants of polymorph F2 of Y2Si3Se3F30, with the atoms free: the change of each entry of the inverse of ε∞ for each strain.

The same stresses and forces give the elastic constants in GPa, with the atoms free:

```
31.2  14.7   8.7   1.8   0.7  -3.3
14.7  85.4   7.7  -1.5   0.5  -2.1
 8.7   7.7  23.8   0.2  -0.3   0.4
 1.8  -1.5   0.2   5.6   1.3   0.5
 0.7   0.5  -0.3   1.3   5.3   0.2
-3.3  -2.1   0.4   0.5   0.2  20.3
```

Their inverse gives the strains for a pressure of 1 GPa as -2.1285, -0.5077, -3.2631, 0.6767, -0.0109, -0.3520%. Through p, ε∞ then changes by 0.05343, 0.07281 and 0.08197 along x, y and z, and over 2n that is 0.01881, 0.02520 and 0.02850 in the index for each GPa.

Sound bends light in proportion to n⁶p²/ρv³. The density ρ is 3312 kg/m³, and the speed v of a compression along each axis, taken as √(C/ρ) with that axis's own constant, is 3071, 5079 and 2679 m/s. With the light's polarisation as rows and the sound's direction as columns, the figures in 10⁻¹⁵ s³/kg are:

```
 5.87   0.98   5.04
 8.59   0.85  11.80
 7.84   1.56  16.77
```

That leaves out the coupling to shear waves along an axis of low symmetry.

The error bars are numerical, and rounded up. They leave out the functional's own error, which is usually the larger, and all effects of temperature.

```
Our DFT code, r²SCAN+rVV10, the stress and forces of a strained cell: 38 atoms (P1 at rest), 5×4×3 k-points, 500 eV, 12 s (median of 12 runs) on one NVIDIA GB200 GPU
Our DFT code, r²SCAN, ε∞ of a strained cell: 38 atoms (P1 at rest), 3×3×2 k-points, 500 eV, 27 s (median of 12 runs) on one NVIDIA GB200 GPU
Our DFT code, r²SCAN, ε∞ of a strained cell, from a finer mesh: 38 atoms (P1 at rest), 5×4×3 k-points, 500 eV, 89 s (median of 2 runs) on one NVIDIA GB200 GPU
```
